# Thermal conductivity of the lattice: Na15TaVSbO15, polymorph F1

The DFT runs are in VASP (r²SCAN+rVV10).

The nominal charges in Na15TaVSbO15 are Na +1, Ta +5, V +5, Sb +5 and O -2.

The phonons here are calculated in the learned interatomic potential that was used for the structure search.

Phonons carry heat in two ways. Each mode travels as a particle until it is scattered, which gives κ = Σ c·v·v·τ/V from its heat capacity c, group velocity v and lifetime τ. Where branches lie closer together than their widths, heat also passes between them like a wave. That second part, the coherence, comes from the terms of the Green–Kubo formula that join two different branches at one wave vector, each weighted by a Lorentzian of their difference in frequency with the sum of their widths. It is negligible in simple crystals, but its share grows with temperature, and it can dominate in large or soft cells. Both need the modes' widths, and so the cubic part of the energy.

Polymorph F1's values are those of ordering F1-1 (Cm, 33 atoms) alone. It stands for 100% of the weight at 300 K, which is its own and that of any other orderings that weren't calculated and are assigned to it. It is periodic, so disorder among the sites isn't included.

## Polymorph F1

The structure (33 atoms in the primitive cell) is at rest in the potential, and its harmonic constants come from a supercell of 396 atoms.

### How anharmonic it is

Six supercells were drawn at each temperature from the harmonic phonons' own distribution of displacements, with zero-point motion and without modes under 0.3 THz. The measure is the rms of the force that the harmonic constants miss, over the rms of the whole force. Perturbation theory is taken here to be rough where that passes 0.4.

| T (K) | All atoms | O | Na | V | Sb | Ta |
| --- | --- | --- | --- | --- | --- | --- |
| 100 | 0.180 | 0.176 | 0.215 | 0.174 | 0.178 | 0.167 |
| 300 | 0.247 | 0.263 | 0.330 | 0.162 | 0.184 | 0.165 |
| 600 | 0.356 | 0.379 | 0.430 | 0.255 | 0.250 | 0.231 |

### Third-order force constants

Each atom of the primitive cell was moved by ±0.03 Å along each axis, together with each atom within 5.05 Å of it, in a supercell of 165 atoms. That took 43,380 supercells. From the force F on a third atom, Φ = −[F(+,+) − F(+,−) − F(−,+) + F(−,−)]/(4h²), where h is the step. The constants were kept for the 21,219 ordered sets of three atoms, the first in the primitive cell, that all lie within that range of one another. They should not depend on the order of the three, and averaging over the orders changed them by 0.31%. They should also sum to zero over any one atom, since moving the whole crystal costs nothing. The cut-off breaks that rule slightly, and restoring it changed them by 0.73%.

### Widths

A mode decays into two others, or merges with one, at a rate given by the golden rule, and its width is that rate over 2π. The sum runs over a mesh of 192 wave vectors, of which 65 are distinct, with tetrahedra for the conservation of energy. Natural isotopes add a width that doesn't depend on temperature. Widths here are full widths in THz, and a lifetime is τ = 1/(2π × width). These are the optical modes at Γ. The rule fails for a mode that is wider than its frequency, and overstates the isotopes' width in a flat branch. No separate long-range electric term is added to the phonons, so the splitting of longitudinal from transverse optical modes is missing at Γ and rough near it.

| Mode | THz | Width at 100 K | 300 K | 600 K | From isotopes | Lifetime at 300 K (ps) |
| --- | --- | --- | --- | --- | --- | --- |
| 4 | 2.22 | 0.0450 | 0.1754 | 0.3611 | 0.0000 | 0.907 |
| 5 | 2.28 | 0.2022 | 0.7406 | 1.5126 | 0.0001 | 0.215 |
| 6 | 2.83 | 0.0135 | 0.0639 | 0.1359 | 0.0000 | 2.49 |
| 7 | 2.87 | 0.0147 | 0.0757 | 0.1629 | 0.0000 | 2.10 |
| 8 | 3.12 | 0.0120 | 0.0577 | 0.1229 | 0.0000 | 2.76 |
| 9 | 3.34 | 0.0124 | 0.0602 | 0.1285 | 0.0000 | 2.64 |
| 10 | 3.71 | 0.0481 | 0.1940 | 0.4045 | 0.0001 | 0.820 |
| 11 | 3.74 | 0.0204 | 0.0989 | 0.2110 | 0.0000 | 1.61 |
| 12 | 3.76 | 0.0323 | 0.1287 | 0.2696 | 0.0000 | 1.24 |
| 13 | 3.98 | 0.1137 | 0.3623 | 0.7336 | 0.0000 | 0.439 |
| 14 | 4.01 | 0.0210 | 0.1102 | 0.2398 | 0.0000 | 1.44 |
| 15 | 4.40 | 0.0361 | 0.1508 | 0.3153 | 0.0000 | 1.06 |
| 16 | 4.58 | 0.0330 | 0.1365 | 0.2868 | 0.0001 | 1.17 |
| 17 | 4.68 | 0.0211 | 0.1077 | 0.2321 | 0.0000 | 1.48 |
| 18 | 4.73 | 0.0437 | 0.2025 | 0.4314 | 0.0000 | 0.786 |
| 19 | 4.79 | 0.0542 | 0.1724 | 0.3502 | 0.0001 | 0.923 |
| 20 | 4.86 | 0.0455 | 0.1970 | 0.4163 | 0.0000 | 0.808 |
| 21 | 5.03 | 0.0451 | 0.1868 | 0.3939 | 0.0000 | 0.852 |
| 22 | 5.14 | 0.0538 | 0.2037 | 0.4248 | 0.0001 | 0.781 |
| 23 | 5.19 | 0.0424 | 0.1515 | 0.3142 | 0.0000 | 1.05 |
| 24 | 5.35 | 0.0493 | 0.2295 | 0.4883 | 0.0001 | 0.693 |
| 25 | 5.37 | 0.0319 | 0.1203 | 0.2507 | 0.0000 | 1.32 |
| 26 | 5.37 | 0.0276 | 0.1086 | 0.2280 | 0.0000 | 1.46 |
| 27 | 5.46 | 0.0274 | 0.1272 | 0.2724 | 0.0002 | 1.25 |
| 28 | 5.59 | 0.0511 | 0.1652 | 0.3363 | 0.0000 | 0.963 |
| 29 | 5.66 | 0.0261 | 0.1118 | 0.2367 | 0.0000 | 1.42 |
| 30 | 5.87 | 0.0567 | 0.2174 | 0.4533 | 0.0000 | 0.732 |
| 31 | 5.88 | 0.0288 | 0.1235 | 0.2624 | 0.0000 | 1.29 |
| 32 | 6.07 | 0.0465 | 0.1909 | 0.4037 | 0.0001 | 0.833 |
| 33 | 6.10 | 0.0438 | 0.1751 | 0.3672 | 0.0000 | 0.909 |
| 34 | 6.26 | 0.0405 | 0.1436 | 0.2970 | 0.0000 | 1.11 |
| 35 | 6.30 | 0.0273 | 0.1191 | 0.2546 | 0.0000 | 1.34 |
| 36 | 6.46 | 0.0518 | 0.1686 | 0.3444 | 0.0000 | 0.944 |
| 37 | 6.54 | 0.0405 | 0.1462 | 0.3037 | 0.0000 | 1.09 |
| 38 | 6.62 | 0.0414 | 0.1374 | 0.2825 | 0.0000 | 1.16 |
| 39 | 6.66 | 0.0524 | 0.1837 | 0.3800 | 0.0001 | 0.866 |
| 40 | 6.84 | 0.0439 | 0.1432 | 0.2935 | 0.0000 | 1.11 |
| 41 | 7.07 | 0.0373 | 0.1261 | 0.2600 | 0.0000 | 1.26 |
| 42 | 7.10 | 0.0533 | 0.1919 | 0.3989 | 0.0001 | 0.829 |
| 43 | 7.19 | 0.0650 | 0.2281 | 0.4731 | 0.0000 | 0.698 |
| 44 | 7.27 | 0.0401 | 0.1313 | 0.2689 | 0.0001 | 1.21 |
| 45 | 7.35 | 0.0754 | 0.2516 | 0.5186 | 0.0000 | 0.633 |
| 46 | 7.55 | 0.0487 | 0.1671 | 0.3453 | 0.0001 | 0.952 |
| 47 | 7.57 | 0.0464 | 0.1678 | 0.3494 | 0.0002 | 0.947 |
| 48 | 7.69 | 0.0494 | 0.1598 | 0.3271 | 0.0001 | 0.995 |
| 49 | 7.75 | 0.0677 | 0.2220 | 0.4549 | 0.0002 | 0.716 |
| 50 | 7.94 | 0.0648 | 0.2131 | 0.4371 | 0.0001 | 0.747 |
| 51 | 8.04 | 0.0708 | 0.2210 | 0.4510 | 0.0001 | 0.720 |
| 52 | 8.08 | 0.0455 | 0.1439 | 0.2942 | 0.0001 | 1.11 |
| 53 | 8.09 | 0.0520 | 0.1681 | 0.3472 | 0.0001 | 0.946 |
| 54 | 8.33 | 0.0594 | 0.1866 | 0.3815 | 0.0001 | 0.852 |
| 55 | 8.48 | 0.0434 | 0.1326 | 0.2704 | 0.0001 | 1.20 |
| 56 | 8.49 | 0.0664 | 0.2319 | 0.4851 | 0.0007 | 0.684 |
| 57 | 8.60 | 0.0524 | 0.1637 | 0.3348 | 0.0000 | 0.972 |
| 58 | 8.80 | 0.0602 | 0.1981 | 0.4099 | 0.0002 | 0.802 |
| 59 | 8.92 | 0.0817 | 0.2527 | 0.5170 | 0.0003 | 0.629 |
| 60 | 9.19 | 0.0703 | 0.2097 | 0.4251 | 0.0003 | 0.758 |
| 61 | 9.31 | 0.0978 | 0.3267 | 0.6763 | 0.0012 | 0.485 |
| 62 | 9.63 | 0.0977 | 0.2705 | 0.5449 | 0.0000 | 0.588 |
| 63 | 9.76 | 0.1020 | 0.3316 | 0.6863 | 0.0024 | 0.476 |
| 64 | 10.01 | 0.1314 | 0.3172 | 0.6212 | 0.0032 | 0.497 |
| 65 | 10.06 | 0.1965 | 0.5032 | 1.0066 | 0.0004 | 0.316 |
| 66 | 10.21 | 0.1084 | 0.2951 | 0.5914 | 0.0034 | 0.533 |
| 67 | 10.46 | 0.1555 | 0.3550 | 0.6883 | 0.0044 | 0.443 |
| 68 | 10.63 | 0.1275 | 0.3121 | 0.6145 | 0.0001 | 0.510 |
| 69 | 10.97 | 0.2269 | 0.5195 | 1.0089 | 0.0065 | 0.303 |
| 70 | 11.35 | 0.1783 | 0.4109 | 0.7993 | 0.0010 | 0.386 |
| 71 | 11.40 | 0.1830 | 0.4052 | 0.7850 | 0.0011 | 0.392 |
| 72 | 11.57 | 0.1346 | 0.3036 | 0.5905 | 0.0052 | 0.515 |
| 73 | 11.78 | 0.1760 | 0.3906 | 0.7599 | 0.0045 | 0.403 |
| 74 | 11.88 | 0.1469 | 0.3325 | 0.6442 | 0.0026 | 0.475 |
| 75 | 12.14 | 0.1614 | 0.3768 | 0.7355 | 0.0015 | 0.421 |
| 76 | 12.23 | 0.1628 | 0.3824 | 0.7485 | 0.0018 | 0.414 |
| 77 | 12.32 | 0.1465 | 0.3433 | 0.6913 | 0.0021 | 0.461 |
| 78 | 12.50 | 0.1595 | 0.3567 | 0.6966 | 0.0013 | 0.445 |
| 79 | 13.16 | 0.2149 | 0.4435 | 0.8443 | 0.0068 | 0.353 |
| 80 | 13.57 | 0.1350 | 0.2742 | 0.5210 | 0.0030 | 0.574 |
| 81 | 13.62 | 0.1638 | 0.3392 | 0.6461 | 0.0070 | 0.460 |
| 82 | 13.65 | 0.1203 | 0.2912 | 0.5772 | 0.0043 | 0.539 |
| 83 | 13.76 | 0.1821 | 0.3791 | 0.7243 | 0.0049 | 0.414 |
| 84 | 14.04 | 0.1551 | 0.3263 | 0.6264 | 0.0030 | 0.483 |
| 85 | 14.75 | 0.3049 | 0.5812 | 1.0884 | 0.0172 | 0.266 |
| 86 | 14.91 | 0.1055 | 0.2319 | 0.4478 | 0.0006 | 0.685 |
| 87 | 15.52 | 0.1067 | 0.2259 | 0.4337 | 0.0269 | 0.630 |
| 88 | 15.60 | 0.1395 | 0.2748 | 0.5201 | 0.0037 | 0.572 |
| 89 | 16.23 | 0.1124 | 0.2622 | 0.5149 | 0.0132 | 0.578 |
| 90 | 16.23 | 0.1521 | 0.2925 | 0.5500 | 0.0059 | 0.533 |
| 91 | 17.10 | 0.1208 | 0.2398 | 0.4546 | 0.0042 | 0.652 |
| 92 | 17.57 | 0.0863 | 0.1663 | 0.3112 | 0.0011 | 0.951 |
| 93 | 18.61 | 0.3553 | 0.6035 | 1.0926 | 0.0012 | 0.263 |
| 94 | 19.84 | 0.2379 | 0.4245 | 0.7785 | 0.0000 | 0.375 |
| 95 | 23.27 | 0.1120 | 0.1775 | 0.3116 | 0.0000 | 0.897 |
| 96 | 23.66 | 0.0451 | 0.0708 | 0.1251 | 0.0000 | 2.25 |
| 97 | 24.54 | 0.0246 | 0.0344 | 0.0582 | 0.0205 | 2.90 |
| 98 | 24.64 | 0.0667 | 0.0902 | 0.1507 | 0.0289 | 1.34 |
| 99 | 25.55 | 0.0179 | 0.0278 | 0.0482 | 0.0000 | 5.73 |

Over the whole mesh at 300 K, with the branches numbered by frequency and the means weighted by heat capacity:

| Branch | Mean THz | Heat capacity (kJ/(m³ K)) | Mean speed (km/s) | Mean width (THz) | Particle conductivity (mW/(m K)) |
| --- | --- | --- | --- | --- | --- |
| 1 | 1.62 | 30.7 | 2.028 | 0.0731 | 200.9 |
| 2 | 1.82 | 30.6 | 1.976 | 0.1072 | 249.8 |
| 3 | 2.18 | 30.5 | 1.396 | 0.2225 | 179.0 |
| 4 | 2.43 | 30.6 | 0.930 | 0.2001 | 22.3 |
| 5 | 2.67 | 30.5 | 1.042 | 0.1621 | 18.8 |
| 6 | 2.87 | 30.5 | 1.039 | 0.1056 | 24.2 |
| 7 | 3.06 | 30.4 | 0.977 | 0.1062 | 21.2 |
| 8 | 3.24 | 30.3 | 0.981 | 0.1039 | 30.2 |
| 9 | 3.53 | 30.2 | 0.480 | 0.1170 | 5.2 |
| 10 | 3.69 | 30.1 | 0.429 | 0.1221 | 3.3 |
| 11 | 3.79 | 30.1 | 0.422 | 0.1208 | 4.4 |
| 12 | 3.91 | 30.0 | 0.412 | 0.1379 | 2.3 |
| 13 | 4.06 | 29.9 | 0.439 | 0.1552 | 3.0 |
| 14 | 4.18 | 29.9 | 0.526 | 0.1427 | 4.2 |
| 15 | 4.33 | 29.8 | 0.489 | 0.1684 | 3.6 |
| 16 | 4.47 | 29.7 | 0.374 | 0.3232 | 1.1 |
| 17 | 4.60 | 29.6 | 0.385 | 0.2579 | 1.7 |
| 18 | 4.71 | 29.6 | 0.376 | 0.2110 | 1.6 |
| 19 | 4.79 | 29.5 | 0.416 | 0.2509 | 1.7 |
| 20 | 4.90 | 29.5 | 0.326 | 0.1996 | 1.2 |
| 21 | 4.98 | 29.4 | 0.393 | 0.1707 | 1.9 |
| 22 | 5.09 | 29.3 | 0.388 | 0.1455 | 2.2 |
| 23 | 5.19 | 29.3 | 0.401 | 0.1610 | 1.9 |
| 24 | 5.28 | 29.2 | 0.452 | 0.1600 | 2.5 |
| 25 | 5.38 | 29.2 | 0.370 | 0.1309 | 1.9 |
| 26 | 5.45 | 29.1 | 0.371 | 0.1420 | 2.0 |
| 27 | 5.53 | 29.1 | 0.350 | 0.1426 | 1.7 |
| 28 | 5.61 | 29.0 | 0.365 | 0.1525 | 1.9 |
| 29 | 5.71 | 28.9 | 0.398 | 0.1430 | 2.5 |
| 30 | 5.79 | 28.9 | 0.394 | 0.1576 | 2.1 |
| 31 | 5.88 | 28.8 | 0.388 | 0.1486 | 2.0 |
| 32 | 5.97 | 28.8 | 0.322 | 0.1448 | 1.4 |
| 33 | 6.06 | 28.7 | 0.366 | 0.1464 | 1.8 |
| 34 | 6.15 | 28.6 | 0.470 | 0.1565 | 2.7 |
| 35 | 6.25 | 28.6 | 0.460 | 0.1575 | 2.5 |
| 36 | 6.33 | 28.5 | 0.382 | 0.1486 | 1.8 |
| 37 | 6.43 | 28.4 | 0.426 | 0.1518 | 2.1 |
| 38 | 6.52 | 28.3 | 0.387 | 0.1680 | 1.8 |
| 39 | 6.62 | 28.3 | 0.370 | 0.1664 | 1.6 |
| 40 | 6.75 | 28.2 | 0.417 | 0.1694 | 2.1 |
| 41 | 6.88 | 28.1 | 0.434 | 0.1621 | 2.2 |
| 42 | 7.00 | 28.0 | 0.365 | 0.1776 | 1.4 |
| 43 | 7.10 | 27.9 | 0.439 | 0.1812 | 2.1 |
| 44 | 7.21 | 27.8 | 0.366 | 0.1814 | 1.4 |
| 45 | 7.32 | 27.7 | 0.387 | 0.1874 | 1.6 |
| 46 | 7.41 | 27.6 | 0.323 | 0.1919 | 1.0 |
| 47 | 7.53 | 27.5 | 0.382 | 0.1972 | 1.2 |
| 48 | 7.64 | 27.4 | 0.433 | 0.2027 | 1.7 |
| 49 | 7.76 | 27.3 | 0.457 | 0.1973 | 2.0 |
| 50 | 7.88 | 27.2 | 0.348 | 0.1965 | 1.2 |
| 51 | 7.98 | 27.1 | 0.341 | 0.2023 | 1.0 |
| 52 | 8.08 | 27.0 | 0.288 | 0.1869 | 0.8 |
| 53 | 8.19 | 26.9 | 0.321 | 0.1796 | 1.0 |
| 54 | 8.28 | 26.9 | 0.287 | 0.1868 | 0.8 |
| 55 | 8.39 | 26.7 | 0.366 | 0.2032 | 1.3 |
| 56 | 8.48 | 26.7 | 0.285 | 0.2007 | 0.7 |
| 57 | 8.78 | 26.4 | 0.380 | 0.2190 | 1.2 |
| 58 | 8.90 | 26.3 | 0.249 | 0.2469 | 0.5 |
| 59 | 9.03 | 26.1 | 0.328 | 0.2380 | 0.8 |
| 60 | 9.18 | 26.0 | 0.296 | 0.2419 | 0.6 |
| 61 | 9.27 | 25.9 | 0.222 | 0.2550 | 0.3 |
| 62 | 9.70 | 25.5 | 0.153 | 0.2837 | 0.1 |
| 63 | 9.79 | 25.4 | 0.240 | 0.3128 | 0.3 |
| 64 | 10.03 | 25.1 | 0.252 | 0.3331 | 0.4 |
| 65 | 10.21 | 24.9 | 0.239 | 0.3688 | 0.3 |
| 66 | 10.30 | 24.8 | 0.283 | 0.3789 | 0.4 |
| 67 | 10.52 | 24.6 | 0.404 | 0.3798 | 0.7 |
| 68 | 10.80 | 24.3 | 0.230 | 0.3445 | 0.3 |
| 69 | 11.02 | 24.1 | 0.295 | 0.5006 | 0.3 |
| 70 | 11.25 | 23.8 | 0.429 | 0.4483 | 0.7 |
| 71 | 11.54 | 23.5 | 0.295 | 0.3624 | 0.4 |
| 72 | 11.65 | 23.4 | 0.319 | 0.3503 | 0.5 |
| 73 | 11.78 | 23.3 | 0.315 | 0.3789 | 0.4 |
| 74 | 11.85 | 23.2 | 0.334 | 0.3500 | 0.5 |
| 75 | 12.05 | 23.0 | 0.369 | 0.3339 | 0.7 |
| 76 | 12.29 | 22.7 | 0.396 | 0.3491 | 0.7 |
| 77 | 12.44 | 22.5 | 0.417 | 0.3412 | 0.7 |
| 78 | 13.07 | 21.8 | 0.636 | 0.3637 | 2.3 |
| 79 | 13.26 | 21.6 | 0.303 | 0.3702 | 0.4 |
| 80 | 13.48 | 21.3 | 0.393 | 0.3274 | 0.8 |
| 81 | 13.68 | 21.1 | 0.257 | 0.3552 | 0.3 |
| 82 | 13.78 | 21.0 | 0.353 | 0.3506 | 0.5 |
| 83 | 14.01 | 20.7 | 0.427 | 0.3643 | 0.7 |
| 84 | 14.21 | 20.5 | 0.390 | 0.3550 | 0.6 |
| 85 | 14.74 | 19.9 | 0.209 | 0.4750 | 0.1 |
| 86 | 15.06 | 19.5 | 0.515 | 0.3173 | 1.1 |
| 87 | 15.52 | 19.0 | 0.202 | 0.2878 | 0.2 |
| 88 | 15.74 | 18.8 | 0.619 | 0.2551 | 2.0 |
| 89 | 16.30 | 18.1 | 0.468 | 0.2869 | 0.9 |
| 90 | 16.63 | 17.7 | 1.022 | 0.2856 | 4.5 |
| 91 | 17.13 | 17.2 | 0.902 | 0.2588 | 3.8 |
| 92 | 17.75 | 16.5 | 0.788 | 0.2430 | 2.9 |
| 93 | 18.75 | 15.4 | 0.356 | 0.4374 | 0.3 |
| 94 | 20.26 | 13.8 | 0.896 | 0.4503 | 1.6 |
| 95 | 23.40 | 10.8 | 0.333 | 0.2371 | 0.4 |
| 96 | 24.11 | 10.2 | 0.777 | 0.0825 | 8.4 |
| 97 | 24.54 | 9.8 | 0.422 | 0.0746 | 1.6 |
| 98 | 24.77 | 9.6 | 0.454 | 0.0791 | 1.6 |
| 99 | 25.90 | 8.7 | 0.689 | 0.0477 | 5.5 |

The heat capacity comes to 2.50 MJ/(m³ K), and the last column to 0.892 W/(m K). The mean mode moves at 0.48 km/s and has a width of 0.22 THz, against a mean spacing between branches of 26.29/99 = 0.27 THz. Weighted by the particle conductivity, the median speed is 2.90 km/s, the median lifetime 3.7 ps and the median mean free path 12 nm.

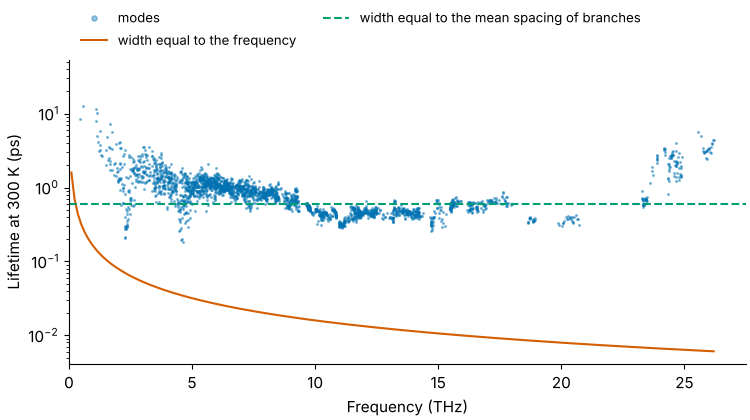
The lifetimes at 300 K of 2,500 modes of F1, picked at random from the mesh's distinct wave vectors. Modes below the dashed line overlap their neighbours, as do some above it where branches crowd. Below the solid line a mode would hardly oscillate, and none of those drawn lies there.

### The conductivity

Conductivities are in W/(m K). x, y and z are the Cartesian axes in which the conventional cell's unit vectors are a = (−1.000, 0.000, −0.002), b = (0.000, 1.000, 0.000), c = (0.313, 0.000, −0.950).

| T (K) | xx | yy | zz | yz | xz | xy | Mean as particles | Mean between branches | Mean in total | Width ÷ frequency, capped at 100%, mean by heat capacity |
| --- | --- | --- | --- | --- | --- | --- | --- | --- | --- | --- |
| 50 | 15.802 | 7.136 | 11.734 | 0.000 | −0.757 | 0.000 | 11.530 | 0.027 | 11.557 | 0.4% |
| 100 | 4.400 | 2.413 | 3.652 | 0.000 | −0.338 | 0.000 | 3.339 | 0.149 | 3.488 | 1.0% |
| 150 | 2.634 | 1.648 | 2.284 | 0.000 | −0.219 | 0.000 | 1.921 | 0.268 | 2.189 | 1.6% |
| 200 | 2.004 | 1.375 | 1.787 | 0.000 | −0.170 | 0.000 | 1.367 | 0.354 | 1.722 | 2.1% |
| 300 | 1.507 | 1.156 | 1.395 | 0.000 | −0.130 | 0.000 | 0.892 | 0.460 | 1.353 | 3.1% |
| 400 | 1.297 | 1.059 | 1.225 | 0.000 | −0.112 | 0.000 | 0.674 | 0.520 | 1.194 | 4.1% |
| 500 | 1.179 | 1.002 | 1.125 | 0.000 | −0.101 | 0.000 | 0.544 | 0.558 | 1.102 | 5.1% |
| 600 | 1.104 | 0.964 | 1.058 | 0.000 | −0.093 | 0.000 | 0.457 | 0.584 | 1.042 | 6.1% |
| 750 | 1.029 | 0.924 | 0.988 | 0.000 | −0.084 | 0.000 | 0.369 | 0.611 | 0.981 | 7.6% |
| 900 | 0.980 | 0.896 | 0.940 | 0.000 | −0.078 | 0.000 | 0.310 | 0.629 | 0.939 | 9.1% |

At 300 K the principal values are 1.16, 1.31 and 1.59, and the terms between branches give 34% of the mean. From 300 to 600 K the mean goes as T to the power −0.38, where particles with a classical heat capacity would give −1. The value at 50 K hangs on few modes, and is the least sure.

With the heat capacity C, the mean conductivity gives the diffusivity κ/C, which sets how fast a change of temperature spreads, and the effusivity √(κC), which sets how much heat a surface takes up.

| T (K) | κ (W/(m K)) | C (MJ/(m³ K)) | Diffusivity (mm²/s) | Effusivity (W √s/(m² K)) |
| --- | --- | --- | --- | --- |
| 100 | 3.49 | 1.13 | 3.09 | 1990 |
| 300 | 1.35 | 2.50 | 0.540 | 1840 |
| 600 | 1.04 | 2.90 | 0.360 | 1740 |

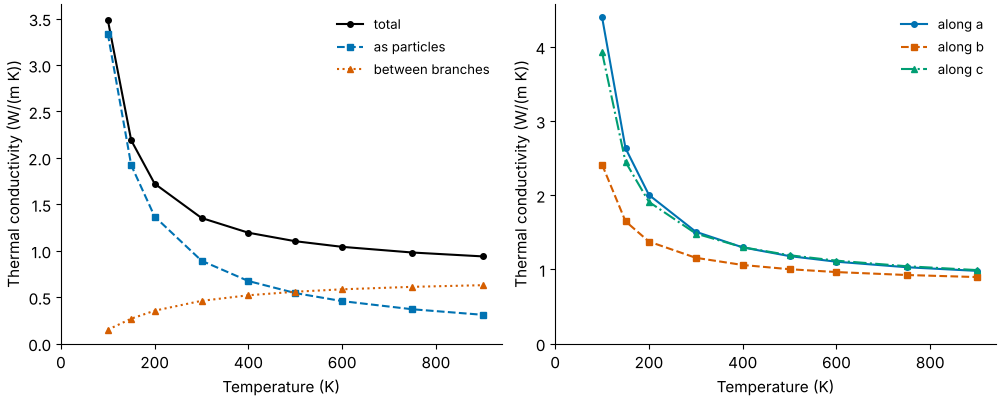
The lattice's thermal conductivity of F1, from the first run (on a mesh, with Lorentzian lines), as the mean over directions with its two parts (left), and in total along the conventional cell's axes (right).

### Which phonons carry it

| Frequency (THz) | Particle conductivity at 300 K (mW/(m K)) |
| --- | --- |
| 0.00 to 1.32 | 360.0 |
| 1.32 to 2.63 | 305.7 |
| 2.63 to 3.95 | 95.1 |
| 3.95 to 5.26 | 25.2 |
| 5.26 to 6.58 | 30.2 |
| 6.58 to 7.90 | 19.3 |
| 7.90 to 9.21 | 8.8 |
| 9.21 to 10.53 | 2.1 |
| 10.53 to 11.84 | 3.0 |
| 11.84 to 13.16 | 4.5 |
| 13.16 to 14.48 | 3.5 |
| 14.48 to 15.79 | 2.5 |
| 15.79 to 17.11 | 7.7 |
| 17.11 to 18.42 | 5.3 |
| 18.42 to 19.74 | 0.3 |
| 19.74 to 21.06 | 1.6 |
| 21.06 to 22.37 | 0.0 |
| 22.37 to 23.69 | 0.4 |
| 23.69 to 25.00 | 11.6 |
| 25.00 to 26.32 | 5.5 |

| Mean free path up to (nm) | Share of the particle conductivity |
| --- | --- |
| 0.12 | 0.2% |
| 0.24 | 1.4% |
| 0.48 | 5.7% |
| 0.96 | 12.9% |
| 1.9 | 18.8% |
| 3.9 | 28.2% |
| 7.7 | 38.2% |
| 15 | 57.5% |
| 31 | 74.3% |
| 62 | 95.2% |

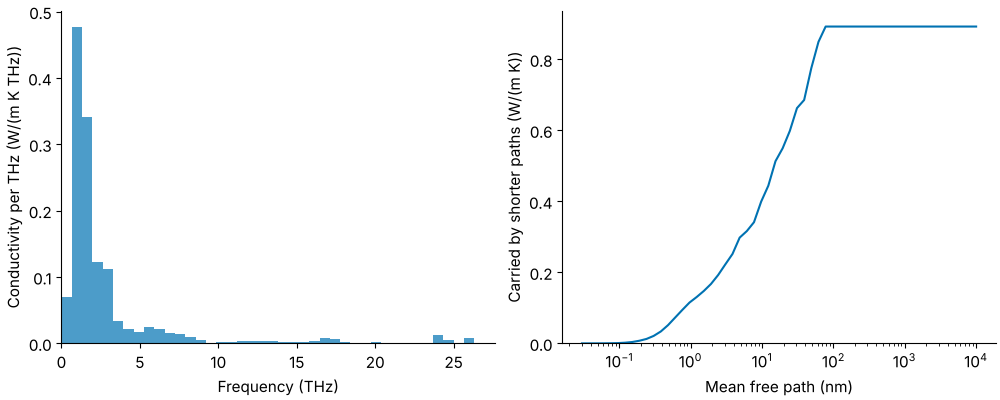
Which phonons of F1 carry the particle part of the conductivity at 300 K, by frequency (left) and accumulated over mean free path (right). Half of it comes from under 1.6 THz, and half from paths shorter than 12 nm.

Walls a distance L apart add a rate of about v/L to each mode. This is the mean conductivity with them, taking the terms between branches as unchanged, beside that of an isotopically pure crystal.

| T (K) | Large crystal | L = 10 nm | L = 30 nm | L = 100 nm | L = 1,000 nm | No isotopes |
| --- | --- | --- | --- | --- | --- | --- |
| 100 | 3.49 | 0.878 | 1.41 | 2.13 | 3.19 | 3.49 |
| 300 | 1.35 | 0.906 | 1.07 | 1.22 | 1.34 | 1.36 |
| 600 | 1.04 | 0.879 | 0.954 | 1.01 | 1.04 | 1.05 |

### Convergence

At 300 K, as means over directions in W/(m K):

| Run | Wave vectors | Range of the constants (Å) | As particles | Between branches | Total |
| --- | --- | --- | --- | --- | --- |
| Main | 192 | 5.05 | 0.892 | 0.460 | 1.353 |
| Coarser mesh | 60 | 5.05 | 0.748 | 0.463 | 1.212 |
| Coarser mesh and shorter range | 60 | 4.13 | 0.751 | 0.465 | 1.216 |

The bar below also uses the test against r²SCAN+rVV10 that was made for the thermal expansion, in which the potential's harmonic forces were 1.00 times DFT's, and its anharmonic ones 0.99 times.

The runs' differences give an error bar on the mean at 300 K. Where the finer mesh gives more, what a mesh misses is taken to go as its spacing. The particle part goes as the harmonic constants to the power 3.5, over the square of the cubic ones, and the coherence roughly as the root of the harmonic ones. Scaling each set to match DFT's forces gives the last two rows.

| Source | Arithmetic | Change (W/(m K)) |
| --- | --- | --- |
| Mesh, carried on to an endless one | (1.353 − 1.212)/(∛(192/60) − 1) | 0.298 |
| Range of the constants | 1.216 − 1.212 | 0.004 |
| The potential against DFT, in the particle part | 0.892 × (0.99²/1.00^3.5 − 1) | −0.018 |
| The potential against DFT, in the coherence | 0.460 × (1/√1.00 − 1) | 0.000 |

The root of the sum of their squares is 0.299 W/(m K).

A finite mesh misses the longest sound waves, and relaxation times treat collisions that keep the crystal momentum as if they resisted the flow. Both tend to make the value too low, and leaving out four-phonon scattering and defects makes it too high.

## The polymorph's values

At 300 K the mean is 1.4 ± 0.3 W/(m K). That bar is the mean's alone, and covers the mesh and the range of the third-order constants, and the potential's difference from DFT. It doesn't cover the harmonic supercell's size, four-phonon scattering, the shift of frequencies with temperature or defects, which may matter more.

At 300 K F1 conducts 1.51, 1.16 and 1.48 W/(m K) along its conventional axes a, b and c. Half of its particle part comes from mean free paths under 12 nm, and grains of 30 nm would bring the mean down to 1.07 W/(m K).

In F1 a coarser mesh changes the value at 300 K by −10%, so it isn't converged to better than that. For Na in F1 43% of the rms force isn't harmonic at 600 K, so that element's motion is rough from there. No separate long-range electric term is added to the phonons, so the splitting of longitudinal from transverse optical modes is missing at Γ and rough near it. The values are for a perfect crystal, and assume that the phase survives at each temperature.




Further known sources of error: the mesh of k-points or wave vectors.